# Molecular dynamics: survival, melting and thermal motion: SrSn3PbTe9, polymorph F1 (part 2 of 2)

Calculated in a learned interatomic potential, except where DFT or a functional is named.

The nominal charges in SrSn3PbTe9 are Sr +2, Sn +4, Pb +4 and Te -2.

## Thermal motion

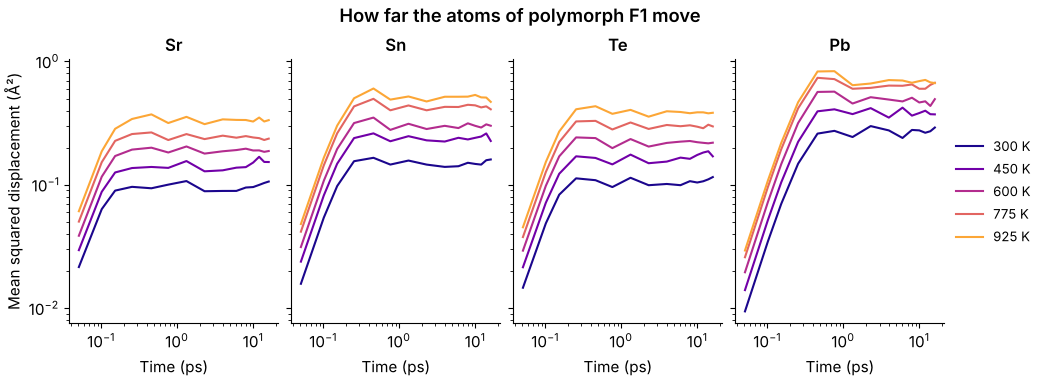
Each element's mean squared displacement against time in polymorph F1, with no defects put in. A level line is bounded motion, such as vibration or a group's turning, and one that keeps rising is hopping, diffusion or the sliding of layers or chains.

## Radial distributions

g(r) is the density of one element's atoms at a distance r from another's, over their mean density. It was gathered in the mean cell in steps of 0.05 Å, and is printed in steps of 0.1 Å from the first that isn't empty.

At 300 K:

| r (Å) | Sr–Sr | Sr–Sn | Sr–Te | Sr–Pb | Sn–Sn | Sn–Te | Sn–Pb | Te–Te | Te–Pb | Pb–Pb |
| --- | --- | --- | --- | --- | --- | --- | --- | --- | --- | --- |
| 2.65 | 0 | 0 | 0 | 0 | 0 | 0 | 0 | 0.03 | 0 | 0 |
| 2.75 | 0 | 0 | 0 | 0 | 0 | 0.15 | 0 | 0.53 | 0 | 0 |
| 2.85 | 0 | 0 | 0 | 0 | 0 | 1.05 | 0 | 1.18 | 0.13 | 0 |
| 2.95 | 0 | 0 | 0.01 | 0 | 0 | 2.90 | 0 | 1.20 | 0.99 | 0 |
| 3.05 | 0 | 0 | 0.33 | 0 | 0 | 4.66 | 0 | 1.15 | 3.28 | 0 |
| 3.15 | 0 | 0 | 2.86 | 0 | 0 | 5.56 | 0 | 1.28 | 4.70 | 0 |
| 3.25 | 0 | 0 | 6.36 | 0 | 0 | 4.66 | 0 | 1.32 | 4.65 | 0 |
| 3.35 | 0 | 0 | 7.04 | 0 | 0 | 2.78 | 0 | 1.18 | 3.70 | 0 |
| 3.45 | 0 | 0 | 5.51 | 0 | 0 | 1.29 | 0 | 0.72 | 2.55 | 0 |
| 3.55 | 0 | 0 | 4.06 | 0 | 0 | 0.53 | 0 | 0.30 | 1.98 | 0 |
| 3.65 | 0 | 0 | 2.56 | 0 | 0 | 0.25 | 0 | 0.12 | 1.47 | 0 |
| 3.75 | 0 | 0 | 1.26 | 0 | 0 | 0.19 | 0 | 0.09 | 1.30 | 0 |
| 3.85 | 0 | 0 | 0.62 | 0 | 0.02 | 0.19 | 0.01 | 0.28 | 1.05 | 0.11 |
| 3.95 | 0.05 | 0 | 0.19 | 0 | 0.18 | 0.16 | 0.10 | 0.69 | 0.79 | 0.31 |
| 4.05 | 0.20 | 0 | 0.04 | 0 | 0.58 | 0.16 | 0.29 | 1.27 | 0.69 | 0.94 |
| 4.15 | 0.94 | 0 | 0.02 | 0 | 1.98 | 0.13 | 0.90 | 2.00 | 0.40 | 2.08 |
| 4.25 | 6.06 | 0 | 0.01 | 0 | 4.88 | 0.14 | 1.99 | 2.80 | 0.31 | 4.24 |
| 4.35 | 11.72 | 0 | 0.03 | 0 | 8.30 | 0.22 | 3.93 | 3.39 | 0.29 | 8.21 |
| 4.45 | 18.95 | 0 | 0.13 | 0 | 11.08 | 0.28 | 5.20 | 3.75 | 0.52 | 8.69 |
| 4.55 | 18.01 | 0 | 0.36 | 0 | 10.12 | 0.37 | 5.51 | 3.20 | 0.55 | 9.11 |
| 4.65 | 9.85 | 0 | 0.98 | 0 | 7.61 | 0.34 | 4.40 | 2.12 | 0.44 | 6.38 |
| 4.75 | 4.31 | 0 | 1.31 | 0 | 4.34 | 0.22 | 3.38 | 1.02 | 0.32 | 3.98 |
| 4.85 | 1.11 | 0 | 1.59 | 0 | 2.05 | 0.13 | 2.04 | 0.41 | 0.17 | 1.98 |
| 4.95 | 0.03 | 0 | 1.29 | 0 | 0.81 | 0.11 | 1.25 | 0.16 | 0.10 | 0.87 |
| 5.05 | 0 | 0 | 0.77 | 0 | 0.29 | 0.23 | 0.83 | 0.15 | 0.15 | 0.35 |
| 5.15 | 0 | 0 | 0.29 | 0 | 0.13 | 0.53 | 0.38 | 0.22 | 0.34 | 0.12 |
| 5.25 | 0 | 0 | 0.20 | 0 | 0.05 | 1.01 | 0.21 | 0.31 | 0.65 | 0.03 |
| 5.35 | 0 | 0 | 0.49 | 0 | 0.03 | 1.61 | 0.07 | 0.40 | 1.15 | 0 |
| 5.45 | 0 | 0 | 1.17 | 0 | 0.01 | 1.99 | 0.02 | 0.41 | 1.52 | 0 |
| 5.55 | 0 | 0 | 2.14 | 0.03 | 0 | 1.91 | 0 | 0.34 | 1.71 | 0 |
| 5.65 | 0 | 0.02 | 2.78 | 0.05 | 0 | 1.45 | 0 | 0.29 | 1.68 | 0 |
| 5.75 | 0 | 0.03 | 3.08 | 0.19 | 0 | 0.95 | 0.01 | 0.29 | 1.53 | 0 |
| 5.85 | 0 | 0.05 | 2.43 | 0.39 | 0.01 | 0.52 | 0.02 | 0.41 | 1.25 | 0.07 |
| 5.95 | 0.11 | 0.06 | 1.67 | 0.77 | 0.11 | 0.29 | 0.11 | 0.71 | 1.03 | 0.23 |

At 450 K:

| r (Å) | Sr–Sr | Sr–Sn | Sr–Te | Sr–Pb | Sn–Sn | Sn–Te | Sn–Pb | Te–Te | Te–Pb | Pb–Pb |
| --- | --- | --- | --- | --- | --- | --- | --- | --- | --- | --- |
| 2.65 | 0 | 0 | 0 | 0 | 0 | 0.03 | 0 | 0.09 | 0 | 0 |
| 2.75 | 0 | 0 | 0 | 0 | 0 | 0.34 | 0 | 0.62 | 0.01 | 0 |
| 2.85 | 0 | 0 | 0 | 0 | 0 | 1.27 | 0 | 1.05 | 0.23 | 0 |
| 2.95 | 0 | 0 | 0.05 | 0 | 0 | 3.02 | 0 | 1.17 | 1.37 | 0 |
| 3.05 | 0 | 0 | 0.64 | 0 | 0 | 4.57 | 0 | 1.12 | 2.81 | 0 |
| 3.15 | 0 | 0 | 2.89 | 0 | 0 | 4.92 | 0 | 1.23 | 4.39 | 0 |
| 3.25 | 0 | 0 | 5.77 | 0 | 0 | 3.99 | 0 | 1.25 | 4.34 | 0 |
| 3.35 | 0 | 0 | 6.87 | 0 | 0 | 2.79 | 0 | 1.04 | 3.78 | 0 |
| 3.45 | 0 | 0 | 5.50 | 0 | 0 | 1.58 | 0 | 0.74 | 2.62 | 0 |
| 3.55 | 0 | 0 | 3.95 | 0 | 0 | 0.87 | 0 | 0.44 | 2.02 | 0 |
| 3.65 | 0 | 0 | 2.64 | 0 | 0 | 0.48 | 0 | 0.23 | 1.63 | 0 |
| 3.75 | 0 | 0 | 1.52 | 0 | 0.02 | 0.27 | 0 | 0.21 | 1.26 | 0 |
| 3.85 | 0.05 | 0 | 0.62 | 0 | 0.13 | 0.18 | 0.04 | 0.39 | 1.00 | 0.28 |
| 3.95 | 0 | 0 | 0.35 | 0 | 0.39 | 0.16 | 0.16 | 0.76 | 0.84 | 0.73 |
| 4.05 | 0.20 | 0 | 0.13 | 0 | 1.29 | 0.16 | 0.47 | 1.27 | 0.62 | 1.16 |
| 4.15 | 1.29 | 0 | 0.06 | 0 | 2.94 | 0.15 | 1.22 | 1.99 | 0.50 | 2.49 |
| 4.25 | 5.72 | 0 | 0.04 | 0 | 5.02 | 0.18 | 2.16 | 2.67 | 0.42 | 4.91 |
| 4.35 | 11.82 | 0 | 0.07 | 0 | 7.15 | 0.21 | 3.33 | 3.11 | 0.40 | 6.36 |
| 4.45 | 16.40 | 0 | 0.25 | 0 | 8.77 | 0.28 | 4.52 | 3.30 | 0.46 | 7.89 |
| 4.55 | 16.08 | 0 | 0.54 | 0 | 8.56 | 0.30 | 4.87 | 3.00 | 0.48 | 8.16 |
| 4.65 | 11.20 | 0 | 0.89 | 0 | 7.19 | 0.27 | 4.27 | 2.10 | 0.44 | 6.16 |
| 4.75 | 6.33 | 0 | 1.29 | 0 | 5.12 | 0.23 | 3.43 | 1.35 | 0.35 | 4.53 |
| 4.85 | 1.69 | 0 | 1.30 | 0 | 2.97 | 0.21 | 2.22 | 0.70 | 0.24 | 2.42 |
| 4.95 | 0.44 | 0 | 1.13 | 0 | 1.61 | 0.23 | 1.46 | 0.36 | 0.22 | 1.68 |
| 5.05 | 0.13 | 0 | 0.77 | 0 | 0.77 | 0.40 | 1.09 | 0.24 | 0.26 | 0.52 |
| 5.15 | 0.09 | 0 | 0.49 | 0 | 0.38 | 0.65 | 0.56 | 0.25 | 0.42 | 0.19 |
| 5.25 | 0 | 0 | 0.39 | 0 | 0.21 | 1.03 | 0.39 | 0.31 | 0.69 | 0.15 |
| 5.35 | 0 | 0 | 0.61 | 0.01 | 0.06 | 1.38 | 0.20 | 0.37 | 1.02 | 0.03 |
| 5.45 | 0 | 0.01 | 1.20 | 0.01 | 0.02 | 1.59 | 0.12 | 0.36 | 1.34 | 0 |
| 5.55 | 0 | 0.01 | 1.97 | 0.04 | 0.01 | 1.60 | 0.02 | 0.34 | 1.55 | 0 |
| 5.65 | 0 | 0.02 | 2.50 | 0.21 | 0 | 1.40 | 0.01 | 0.32 | 1.53 | 0 |
| 5.75 | 0 | 0.05 | 2.56 | 0.15 | 0 | 1.06 | 0.01 | 0.34 | 1.47 | 0 |
| 5.85 | 0 | 0.08 | 2.43 | 0.52 | 0.03 | 0.71 | 0.04 | 0.47 | 1.22 | 0.07 |
| 5.95 | 0.14 | 0.12 | 1.80 | 0.90 | 0.23 | 0.43 | 0.17 | 0.69 | 1.10 | 0.19 |

At 600 K:

| r (Å) | Sr–Sr | Sr–Sn | Sr–Te | Sr–Pb | Sn–Sn | Sn–Te | Sn–Pb | Te–Te | Te–Pb | Pb–Pb |
| --- | --- | --- | --- | --- | --- | --- | --- | --- | --- | --- |
| 2.55 | 0 | 0 | 0 | 0 | 0 | 0 | 0 | 0 | 0 | 0 |
| 2.65 | 0 | 0 | 0 | 0 | 0 | 0.05 | 0 | 0.12 | 0.01 | 0 |
| 2.75 | 0 | 0 | 0 | 0 | 0 | 0.45 | 0 | 0.65 | 0.02 | 0 |
| 2.85 | 0 | 0 | 0.01 | 0 | 0 | 1.57 | 0 | 1.10 | 0.48 | 0 |
| 2.95 | 0 | 0 | 0.12 | 0 | 0 | 3.24 | 0 | 1.20 | 1.62 | 0 |
| 3.05 | 0 | 0 | 0.90 | 0 | 0 | 4.21 | 0 | 1.14 | 3.08 | 0 |
| 3.15 | 0 | 0 | 3.07 | 0 | 0 | 4.34 | 0 | 1.10 | 3.75 | 0 |
| 3.25 | 0 | 0 | 5.47 | 0 | 0 | 3.70 | 0 | 1.11 | 4.26 | 0 |
| 3.35 | 0 | 0 | 6.04 | 0 | 0 | 2.58 | 0 | 0.92 | 3.39 | 0 |
| 3.45 | 0 | 0 | 5.29 | 0 | 0 | 1.81 | 0 | 0.75 | 2.55 | 0 |
| 3.55 | 0 | 0 | 3.81 | 0 | 0.01 | 1.09 | 0.02 | 0.52 | 2.09 | 0 |
| 3.65 | 0 | 0 | 2.69 | 0 | 0.03 | 0.62 | 0.02 | 0.36 | 1.63 | 0.12 |
| 3.75 | 0 | 0 | 1.71 | 0 | 0.06 | 0.39 | 0.07 | 0.27 | 1.40 | 0.47 |
| 3.85 | 0.11 | 0 | 0.94 | 0 | 0.33 | 0.27 | 0.14 | 0.48 | 1.05 | 0.50 |
| 3.95 | 0.05 | 0 | 0.52 | 0 | 0.90 | 0.18 | 0.29 | 0.84 | 0.87 | 1.11 |
| 4.05 | 1.26 | 0 | 0.25 | 0 | 1.83 | 0.15 | 0.76 | 1.33 | 0.72 | 2.28 |
| 4.15 | 1.34 | 0 | 0.14 | 0 | 3.21 | 0.15 | 1.55 | 1.95 | 0.57 | 2.45 |
| 4.25 | 5.96 | 0 | 0.10 | 0 | 4.53 | 0.18 | 2.50 | 2.57 | 0.47 | 4.69 |
| 4.35 | 10.12 | 0 | 0.15 | 0 | 6.78 | 0.24 | 3.18 | 2.89 | 0.46 | 6.01 |
| 4.45 | 15.02 | 0 | 0.28 | 0 | 7.44 | 0.25 | 3.77 | 3.00 | 0.41 | 5.61 |
| 4.55 | 14.16 | 0 | 0.46 | 0 | 7.55 | 0.27 | 4.06 | 2.74 | 0.47 | 6.42 |
| 4.65 | 12.31 | 0 | 0.92 | 0 | 6.53 | 0.29 | 3.35 | 2.11 | 0.43 | 4.92 |
| 4.75 | 6.89 | 0 | 1.13 | 0 | 5.17 | 0.24 | 3.22 | 1.50 | 0.36 | 5.05 |
| 4.85 | 2.69 | 0 | 1.23 | 0 | 3.63 | 0.24 | 2.48 | 0.94 | 0.28 | 2.61 |
| 4.95 | 1.12 | 0 | 1.04 | 0 | 2.22 | 0.32 | 1.94 | 0.54 | 0.32 | 2.48 |
| 5.05 | 0.49 | 0 | 0.84 | 0 | 1.22 | 0.46 | 1.28 | 0.35 | 0.37 | 1.40 |
| 5.15 | 0.16 | 0 | 0.62 | 0 | 0.68 | 0.64 | 0.89 | 0.30 | 0.47 | 0.97 |
| 5.25 | 0 | 0 | 0.55 | 0.02 | 0.39 | 0.99 | 0.51 | 0.31 | 0.72 | 0.39 |
| 5.35 | 0 | 0 | 0.78 | 0.01 | 0.14 | 1.27 | 0.28 | 0.33 | 0.96 | 0.18 |
| 5.45 | 0 | 0.01 | 1.19 | 0.03 | 0.07 | 1.40 | 0.20 | 0.34 | 1.19 | 0 |
| 5.55 | 0 | 0.02 | 1.80 | 0.09 | 0.05 | 1.47 | 0.11 | 0.36 | 1.38 | 0.08 |
| 5.65 | 0 | 0.05 | 2.22 | 0.10 | 0.01 | 1.36 | 0.04 | 0.33 | 1.37 | 0.08 |
| 5.75 | 0 | 0.06 | 2.24 | 0.46 | 0.03 | 1.09 | 0.07 | 0.38 | 1.39 | 0.08 |
| 5.85 | 0.05 | 0.05 | 2.26 | 0.41 | 0.10 | 0.77 | 0.10 | 0.49 | 1.23 | 0.19 |
| 5.95 | 0.35 | 0.11 | 1.78 | 0.89 | 0.30 | 0.57 | 0.27 | 0.72 | 1.18 | 0.49 |

At 775 K:

| r (Å) | Sr–Sr | Sr–Sn | Sr–Te | Sr–Pb | Sn–Sn | Sn–Te | Sn–Pb | Te–Te | Te–Pb | Pb–Pb |
| --- | --- | --- | --- | --- | --- | --- | --- | --- | --- | --- |
| 2.55 | 0 | 0 | 0 | 0 | 0 | 0 | 0 | 0.01 | 0 | 0 |
| 2.65 | 0 | 0 | 0 | 0 | 0 | 0.09 | 0 | 0.21 | 0.01 | 0 |
| 2.75 | 0 | 0 | 0.01 | 0 | 0 | 0.69 | 0 | 0.65 | 0.12 | 0 |
| 2.85 | 0 | 0 | 0.02 | 0 | 0 | 1.88 | 0 | 1.04 | 0.61 | 0 |
| 2.95 | 0 | 0 | 0.22 | 0 | 0 | 3.15 | 0 | 1.15 | 1.73 | 0 |
| 3.05 | 0 | 0 | 1.28 | 0 | 0 | 3.87 | 0 | 1.10 | 3.07 | 0 |
| 3.15 | 0 | 0 | 3.13 | 0 | 0 | 3.86 | 0 | 1.06 | 3.63 | 0 |
| 3.25 | 0 | 0 | 5.05 | 0 | 0 | 3.33 | 0 | 1.04 | 3.42 | 0 |
| 3.35 | 0 | 0 | 5.54 | 0 | 0.01 | 2.57 | 0 | 0.88 | 3.18 | 0.07 |
| 3.45 | 0 | 0 | 4.83 | 0 | 0.02 | 1.82 | 0.01 | 0.76 | 2.66 | 0 |
| 3.55 | 0 | 0 | 3.88 | 0 | 0.07 | 1.25 | 0.02 | 0.54 | 2.25 | 0.07 |
| 3.65 | 0 | 0 | 2.67 | 0 | 0.10 | 0.83 | 0.08 | 0.47 | 1.82 | 0.38 |
| 3.75 | 0 | 0 | 1.78 | 0 | 0.32 | 0.56 | 0.15 | 0.46 | 1.39 | 0.47 |
| 3.85 | 0.11 | 0 | 1.22 | 0 | 0.75 | 0.38 | 0.37 | 0.63 | 1.13 | 0.74 |
| 3.95 | 0.43 | 0 | 0.73 | 0 | 1.20 | 0.24 | 0.53 | 0.95 | 0.85 | 1.29 |
| 4.05 | 1.74 | 0 | 0.41 | 0 | 1.97 | 0.20 | 1.16 | 1.38 | 0.78 | 2.20 |
| 4.15 | 2.25 | 0 | 0.27 | 0 | 3.40 | 0.20 | 1.53 | 1.87 | 0.65 | 3.81 |
| 4.25 | 5.81 | 0 | 0.19 | 0 | 4.58 | 0.21 | 2.24 | 2.37 | 0.58 | 4.10 |
| 4.35 | 9.06 | 0 | 0.27 | 0 | 5.78 | 0.21 | 2.79 | 2.65 | 0.54 | 4.62 |
| 4.45 | 11.93 | 0 | 0.42 | 0 | 6.23 | 0.23 | 3.32 | 2.68 | 0.50 | 4.42 |
| 4.55 | 12.80 | 0 | 0.67 | 0 | 6.46 | 0.25 | 3.37 | 2.40 | 0.42 | 5.93 |
| 4.65 | 10.35 | 0 | 0.84 | 0 | 6.07 | 0.29 | 3.44 | 2.10 | 0.35 | 3.81 |
| 4.75 | 8.66 | 0 | 0.99 | 0 | 4.72 | 0.28 | 3.01 | 1.58 | 0.33 | 3.91 |
| 4.85 | 4.62 | 0 | 0.99 | 0 | 3.77 | 0.35 | 2.48 | 1.12 | 0.33 | 3.90 |
| 4.95 | 2.41 | 0 | 0.98 | 0 | 2.92 | 0.39 | 1.92 | 0.77 | 0.37 | 2.96 |
| 5.05 | 1.19 | 0 | 0.87 | 0 | 1.90 | 0.56 | 1.60 | 0.53 | 0.45 | 2.15 |
| 5.15 | 0.32 | 0.01 | 0.72 | 0 | 1.17 | 0.71 | 1.04 | 0.39 | 0.58 | 1.02 |
| 5.25 | 0.12 | 0 | 0.70 | 0.03 | 0.68 | 0.90 | 0.69 | 0.33 | 0.74 | 0.67 |
| 5.35 | 0.06 | 0 | 0.88 | 0.03 | 0.41 | 1.12 | 0.46 | 0.36 | 0.95 | 0.47 |
| 5.45 | 0 | 0 | 1.21 | 0.06 | 0.24 | 1.20 | 0.32 | 0.35 | 1.10 | 0.29 |
| 5.55 | 0 | 0.01 | 1.53 | 0.14 | 0.12 | 1.26 | 0.18 | 0.36 | 1.23 | 0.35 |
| 5.65 | 0 | 0.04 | 1.92 | 0.26 | 0.07 | 1.17 | 0.11 | 0.37 | 1.25 | 0.13 |
| 5.75 | 0.05 | 0.06 | 2.03 | 0.47 | 0.10 | 1.05 | 0.13 | 0.42 | 1.28 | 0.05 |
| 5.85 | 0.22 | 0.11 | 1.99 | 0.49 | 0.23 | 0.83 | 0.23 | 0.53 | 1.14 | 0.27 |
| 5.95 | 0.59 | 0.14 | 1.73 | 0.99 | 0.50 | 0.67 | 0.40 | 0.70 | 1.06 | 0.36 |

At 925 K:

| r (Å) | Sr–Sr | Sr–Sn | Sr–Te | Sr–Pb | Sn–Sn | Sn–Te | Sn–Pb | Te–Te | Te–Pb | Pb–Pb |
| --- | --- | --- | --- | --- | --- | --- | --- | --- | --- | --- |
| 2.55 | 0 | 0 | 0 | 0 | 0 | 0.02 | 0 | 0.03 | 0 | 0 |
| 2.65 | 0 | 0 | 0 | 0 | 0 | 0.18 | 0 | 0.24 | 0.01 | 0 |
| 2.75 | 0 | 0 | 0.01 | 0 | 0 | 0.83 | 0 | 0.63 | 0.22 | 0 |
| 2.85 | 0 | 0 | 0.03 | 0 | 0 | 2.07 | 0 | 1.06 | 0.80 | 0 |
| 2.95 | 0 | 0 | 0.35 | 0 | 0 | 3.20 | 0 | 1.11 | 1.92 | 0 |
| 3.05 | 0 | 0 | 1.42 | 0 | 0 | 3.63 | 0 | 1.13 | 2.88 | 0 |
| 3.15 | 0 | 0 | 3.24 | 0 | 0 | 3.52 | 0 | 1.09 | 3.50 | 0 |
| 3.25 | 0 | 0 | 4.95 | 0 | 0 | 2.99 | 0 | 0.91 | 3.44 | 0 |
| 3.35 | 0 | 0 | 5.23 | 0 | 0.03 | 2.47 | 0 | 0.81 | 3.15 | 0.07 |
| 3.45 | 0 | 0 | 4.45 | 0 | 0.02 | 1.80 | 0 | 0.71 | 2.58 | 0 |
| 3.55 | 0.07 | 0 | 3.48 | 0 | 0.08 | 1.34 | 0.08 | 0.61 | 2.17 | 0.07 |
| 3.65 | 0 | 0 | 2.59 | 0 | 0.19 | 1.02 | 0.09 | 0.57 | 1.54 | 0.32 |
| 3.75 | 0.18 | 0 | 1.96 | 0 | 0.38 | 0.65 | 0.24 | 0.61 | 1.39 | 0.66 |
| 3.85 | 0.40 | 0 | 1.31 | 0 | 0.90 | 0.46 | 0.36 | 0.79 | 1.18 | 0.80 |
| 3.95 | 0.54 | 0 | 0.82 | 0 | 1.53 | 0.32 | 0.71 | 1.01 | 0.90 | 2.01 |
| 4.05 | 1.76 | 0 | 0.62 | 0 | 2.29 | 0.25 | 1.18 | 1.39 | 0.85 | 2.27 |
| 4.15 | 3.65 | 0 | 0.45 | 0 | 3.34 | 0.24 | 1.99 | 1.81 | 0.68 | 3.05 |
| 4.25 | 4.69 | 0 | 0.34 | 0 | 4.33 | 0.21 | 2.10 | 2.20 | 0.59 | 2.91 |
| 4.35 | 8.38 | 0 | 0.40 | 0 | 5.04 | 0.25 | 2.52 | 2.39 | 0.54 | 4.22 |
| 4.45 | 10.28 | 0 | 0.50 | 0 | 5.57 | 0.24 | 3.17 | 2.42 | 0.49 | 4.76 |
| 4.55 | 10.87 | 0 | 0.65 | 0 | 5.98 | 0.26 | 3.18 | 2.28 | 0.50 | 4.75 |
| 4.65 | 11.11 | 0 | 0.81 | 0 | 5.47 | 0.27 | 3.07 | 2.03 | 0.44 | 4.79 |
| 4.75 | 8.09 | 0 | 0.91 | 0 | 4.79 | 0.31 | 2.83 | 1.66 | 0.42 | 3.80 |
| 4.85 | 5.03 | 0 | 1.00 | 0 | 3.97 | 0.35 | 2.51 | 1.24 | 0.37 | 4.01 |
| 4.95 | 3.88 | 0 | 0.92 | 0 | 3.23 | 0.46 | 1.92 | 0.90 | 0.40 | 3.02 |
| 5.05 | 1.94 | 0 | 0.72 | 0 | 2.02 | 0.55 | 1.61 | 0.66 | 0.46 | 2.37 |
| 5.15 | 0.64 | 0 | 0.81 | 0 | 1.49 | 0.73 | 1.12 | 0.49 | 0.61 | 1.15 |
| 5.25 | 0.31 | 0.01 | 0.90 | 0.03 | 1.02 | 0.86 | 0.88 | 0.40 | 0.78 | 0.99 |
| 5.35 | 0.15 | 0.01 | 1.00 | 0.07 | 0.58 | 1.05 | 0.50 | 0.37 | 0.83 | 0.89 |
| 5.45 | 0.03 | 0.01 | 1.29 | 0.13 | 0.36 | 1.10 | 0.42 | 0.37 | 1.05 | 0.31 |
| 5.55 | 0 | 0.03 | 1.42 | 0.23 | 0.21 | 1.14 | 0.25 | 0.37 | 1.09 | 0.22 |
| 5.65 | 0.03 | 0.07 | 1.63 | 0.25 | 0.13 | 1.13 | 0.18 | 0.39 | 1.20 | 0.19 |
| 5.75 | 0.10 | 0.09 | 1.78 | 0.44 | 0.17 | 1.03 | 0.21 | 0.46 | 1.18 | 0.31 |
| 5.85 | 0.27 | 0.10 | 1.75 | 0.76 | 0.32 | 0.86 | 0.28 | 0.56 | 1.16 | 0.52 |
| 5.95 | 0.60 | 0.16 | 1.62 | 0.74 | 0.48 | 0.71 | 0.39 | 0.70 | 1.07 | 0.48 |

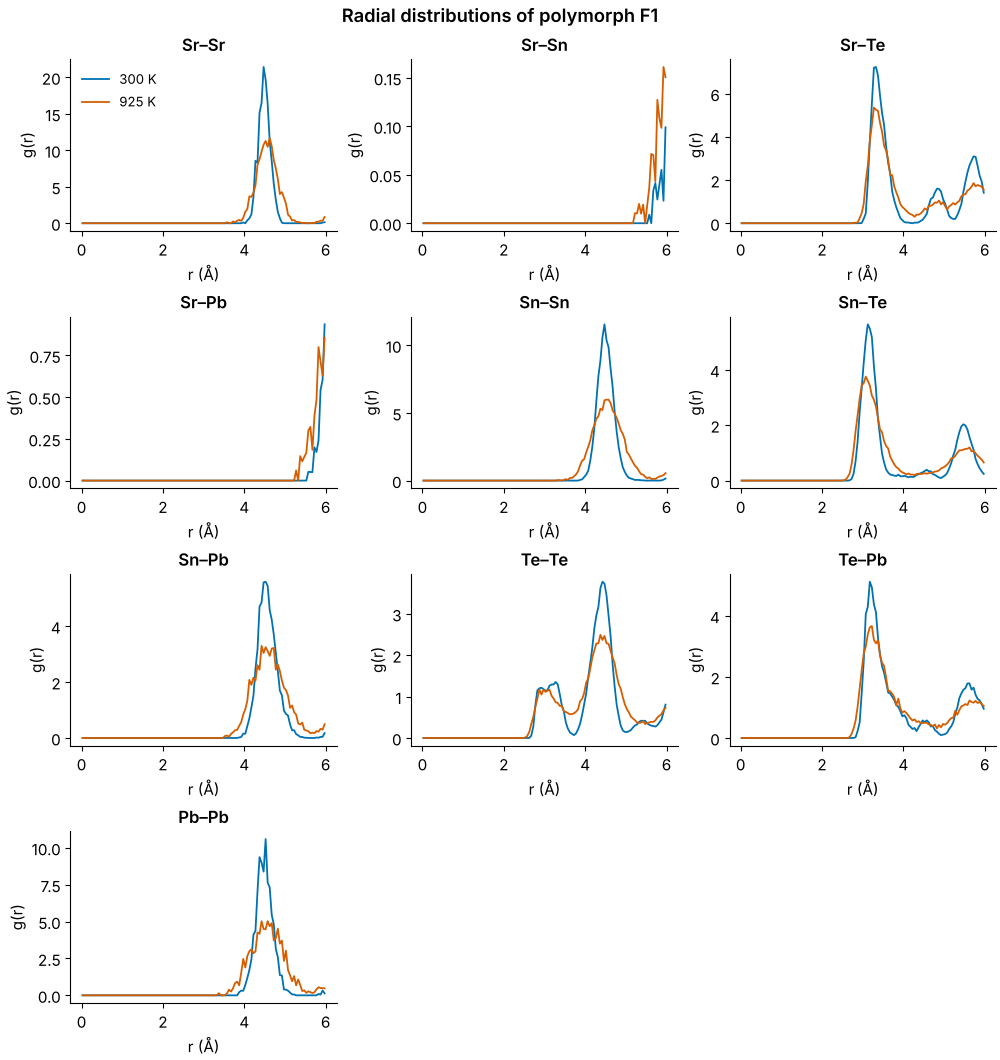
The radial distribution of each pair of elements in polymorph F1, at 300 and 925 K.

The number of neighbours is the integral of 4πr²ρ g(r) out to the minimum after the first peak, on the finer steps. A peak under 0.8 doesn't count, and a pair is left out unless g(r), smoothed, then falls to under 1 and under 0.6 of the peak within the range gathered.

| T (K) | Pair | Peak (Å) | Height | Minimum (Å) | Of the second round the first | Of the first round the second |
| --- | --- | --- | --- | --- | --- | --- |
| 300 | Sr–Sr | 4.48 | 21.4 | 5.10 | 4.00 | 4.00 |
| 450 | Sr–Sr | 4.53 | 17.8 | 5.30 | 4.00 | 4.00 |
| 600 | Sr–Sr | 4.42 | 15.8 | 5.35 | 4.00 | 4.00 |
| 775 | Sr–Sr | 4.53 | 13.1 | 5.55 | 4.00 | 4.00 |
| 925 | Sr–Sr | 4.62 | 11.7 | 5.65 | 4.00 | 4.00 |
| 300 | Sr–Te | 3.33 | 7.2 | 4.25 | 9.00 | 1.00 |
| 450 | Sr–Te | 3.33 | 6.9 | 4.25 | 9.00 | 1.00 |
| 600 | Sr–Te | 3.33 | 6.3 | 4.25 | 8.99 | 1.00 |
| 775 | Sr–Te | 3.38 | 5.6 | 4.30 | 9.02 | 1.00 |
| 925 | Sr–Te | 3.28 | 5.4 | 4.30 | 9.02 | 1.00 |
| 300 | Sn–Sn | 4.48 | 11.6 | 5.75 | 8.89 | 8.89 |
| 450 | Sn–Sn | 4.42 | 8.8 | 5.70 | 8.89 | 8.89 |
| 600 | Sn–Sn | 4.53 | 7.8 | 5.70 | 8.89 | 8.89 |
| 775 | Sn–Sn | 4.53 | 6.7 | 5.70 | 8.88 | 8.88 |
| 925 | Sn–Sn | 4.53 | 6.0 | 5.70 | 8.86 | 8.86 |
| 300 | Sn–Te | 3.12 | 5.6 | 4.95 | 7.22 | 2.41 |
| 450 | Sn–Te | 3.08 | 4.9 | 4.15 | 6.27 | 2.09 |
| 600 | Sn–Te | 3.12 | 4.5 | 4.15 | 6.26 | 2.09 |
| 775 | Sn–Te | 3.08 | 3.9 | 4.15 | 6.24 | 2.08 |
| 925 | Sn–Te | 3.08 | 3.8 | 4.30 | 6.38 | 2.13 |
| 300 | Sn–Pb | 4.53 | 5.6 | 5.65 | 1.78 | 5.33 |
| 450 | Sn–Pb | 4.53 | 5.0 | 5.70 | 1.78 | 5.33 |
| 600 | Sn–Pb | 4.53 | 4.1 | 5.70 | 1.78 | 5.34 |
| 775 | Sn–Pb | 4.62 | 3.6 | 5.70 | 1.77 | 5.32 |
| 925 | Sn–Pb | 4.42 | 3.3 | 5.70 | 1.77 | 5.30 |
| 300 | Te–Te | 3.28 | 1.4 | 3.75 | 2.23 | 2.23 |
| 450 | Te–Te | 3.23 | 1.3 | 3.75 | 2.24 | 2.24 |
| 600 | Te–Te | 2.93 | 1.2 | 3.75 | 2.24 | 2.24 |
| 775 | Te–Te | 2.93 | 1.2 | 3.70 | 2.15 | 2.15 |
| 925 | Te–Te | 3.12 | 1.2 | 3.65 | 2.04 | 2.04 |
| 300 | Te–Pb | 3.18 | 5.1 | 5.00 | 1.04 | 9.33 |
| 450 | Te–Pb | 3.18 | 4.7 | 4.95 | 1.03 | 9.29 |
| 600 | Te–Pb | 3.23 | 4.4 | 4.90 | 1.02 | 9.21 |
| 775 | Te–Pb | 3.12 | 3.9 | 4.85 | 1.01 | 9.06 |
| 925 | Te–Pb | 3.23 | 3.7 | 4.85 | 1.01 | 9.05 |
| 300 | Pb–Pb | 4.53 | 10.6 | 5.40 | 2.67 | 2.67 |
| 450 | Pb–Pb | 4.53 | 9.3 | 5.50 | 2.67 | 2.67 |
| 600 | Pb–Pb | 4.48 | 6.5 | 5.50 | 2.66 | 2.66 |
| 775 | Pb–Pb | 4.53 | 6.0 | 5.75 | 2.67 | 2.67 |
| 925 | Pb–Pb | 4.58 | 5.0 | 5.65 | 2.66 | 2.66 |

## Vibrational spectra

Each element's spectrum is the power of the Fourier transform of its velocities, in overlapping windows of 4 ps, with the frequencies corrected for the time step. For comparison the 756 harmonic modes of the same box were found at 0 K by finite displacements, up to 4.8 THz, and none is imaginary beyond 0.3i THz. The difference between the two is from expansion and anharmonic motion.

The spectrum of Sr in 1/THz, smoothed by a Gaussian of σ = 0.15 THz, up to 5.4 THz and without the empty rows:

| THz | Harmonic | 300 K | 450 K | 600 K | 775 K | 925 K |
| --- | --- | --- | --- | --- | --- | --- |
| 0.12 | 0.007 | 0.004 | 0.008 | 0.005 | 0.007 | 0.007 |
| 0.38 | 0.013 | 0.012 | 0.017 | 0.014 | 0.016 | 0.018 |
| 0.62 | 0.015 | 0.020 | 0.024 | 0.025 | 0.030 | 0.038 |
| 0.88 | 0.028 | 0.041 | 0.051 | 0.053 | 0.063 | 0.085 |
| 1.12 | 0.079 | 0.084 | 0.117 | 0.107 | 0.124 | 0.154 |
| 1.38 | 0.144 | 0.154 | 0.198 | 0.182 | 0.194 | 0.220 |
| 1.62 | 0.215 | 0.226 | 0.239 | 0.236 | 0.230 | 0.249 |
| 1.88 | 0.218 | 0.227 | 0.211 | 0.224 | 0.221 | 0.232 |
| 2.12 | 0.202 | 0.172 | 0.172 | 0.188 | 0.203 | 0.214 |
| 2.38 | 0.163 | 0.137 | 0.163 | 0.165 | 0.187 | 0.200 |
| 2.62 | 0.128 | 0.132 | 0.164 | 0.160 | 0.190 | 0.192 |
| 2.88 | 0.140 | 0.149 | 0.184 | 0.199 | 0.233 | 0.212 |
| 3.12 | 0.205 | 0.220 | 0.242 | 0.272 | 0.279 | 0.257 |
| 3.38 | 0.278 | 0.313 | 0.303 | 0.328 | 0.322 | 0.317 |
| 3.62 | 0.280 | 0.348 | 0.348 | 0.361 | 0.363 | 0.372 |
| 3.88 | 0.377 | 0.374 | 0.394 | 0.397 | 0.395 | 0.383 |
| 4.12 | 0.362 | 0.479 | 0.449 | 0.422 | 0.368 | 0.306 |
| 4.38 | 0.537 | 0.488 | 0.372 | 0.315 | 0.235 | 0.185 |
| 4.62 | 0.508 | 0.259 | 0.171 | 0.138 | 0.105 | 0.101 |
| 4.88 | 0.096 | 0.065 | 0.055 | 0.055 | 0.053 | 0.060 |
| 5.12 | 0.002 | 0.021 | 0.025 | 0.032 | 0.035 | 0.041 |
| 5.38 | 0.000 | 0.013 | 0.017 | 0.024 | 0.028 | 0.032 |

The spectrum of Sn in 1/THz, smoothed by a Gaussian of σ = 0.15 THz, up to 5.4 THz and without the empty rows:

| THz | Harmonic | 300 K | 450 K | 600 K | 775 K | 925 K |
| --- | --- | --- | --- | --- | --- | --- |
| 0.12 | 0.010 | 0.010 | 0.014 | 0.010 | 0.014 | 0.013 |
| 0.38 | 0.019 | 0.036 | 0.042 | 0.037 | 0.046 | 0.046 |
| 0.62 | 0.049 | 0.087 | 0.098 | 0.093 | 0.112 | 0.124 |
| 0.88 | 0.154 | 0.175 | 0.200 | 0.202 | 0.228 | 0.255 |
| 1.12 | 0.310 | 0.300 | 0.333 | 0.349 | 0.365 | 0.380 |
| 1.38 | 0.459 | 0.407 | 0.425 | 0.448 | 0.441 | 0.421 |
| 1.62 | 0.471 | 0.445 | 0.444 | 0.437 | 0.411 | 0.380 |
| 1.88 | 0.439 | 0.414 | 0.404 | 0.369 | 0.354 | 0.341 |
| 2.12 | 0.366 | 0.376 | 0.354 | 0.336 | 0.330 | 0.335 |
| 2.38 | 0.324 | 0.337 | 0.312 | 0.324 | 0.316 | 0.321 |
| 2.62 | 0.235 | 0.297 | 0.270 | 0.289 | 0.283 | 0.281 |
| 2.88 | 0.240 | 0.263 | 0.239 | 0.247 | 0.233 | 0.234 |
| 3.12 | 0.232 | 0.219 | 0.202 | 0.198 | 0.187 | 0.188 |
| 3.38 | 0.216 | 0.164 | 0.149 | 0.143 | 0.152 | 0.152 |
| 3.62 | 0.155 | 0.111 | 0.114 | 0.117 | 0.135 | 0.131 |
| 3.88 | 0.066 | 0.100 | 0.122 | 0.121 | 0.117 | 0.112 |
| 4.12 | 0.101 | 0.103 | 0.112 | 0.101 | 0.085 | 0.082 |
| 4.38 | 0.118 | 0.067 | 0.064 | 0.059 | 0.053 | 0.051 |
| 4.62 | 0.026 | 0.029 | 0.029 | 0.032 | 0.032 | 0.033 |
| 4.88 | 0.003 | 0.015 | 0.017 | 0.020 | 0.022 | 0.023 |
| 5.12 | 0.000 | 0.010 | 0.012 | 0.013 | 0.016 | 0.017 |
| 5.38 | 0.000 | 0.007 | 0.008 | 0.010 | 0.012 | 0.013 |

The spectrum of Te in 1/THz, smoothed by a Gaussian of σ = 0.15 THz, up to 5.4 THz and without the empty rows:

| THz | Harmonic | 300 K | 450 K | 600 K | 775 K | 925 K |
| --- | --- | --- | --- | --- | --- | --- |
| 0.12 | 0.010 | 0.008 | 0.011 | 0.008 | 0.011 | 0.010 |
| 0.38 | 0.019 | 0.023 | 0.029 | 0.024 | 0.032 | 0.033 |
| 0.62 | 0.031 | 0.049 | 0.056 | 0.059 | 0.074 | 0.090 |
| 0.88 | 0.078 | 0.110 | 0.121 | 0.135 | 0.159 | 0.191 |
| 1.12 | 0.182 | 0.202 | 0.221 | 0.237 | 0.261 | 0.279 |
| 1.38 | 0.276 | 0.270 | 0.282 | 0.298 | 0.309 | 0.309 |
| 1.62 | 0.272 | 0.293 | 0.287 | 0.306 | 0.310 | 0.320 |
| 1.88 | 0.265 | 0.304 | 0.298 | 0.317 | 0.335 | 0.350 |
| 2.12 | 0.282 | 0.357 | 0.366 | 0.382 | 0.399 | 0.402 |
| 2.38 | 0.371 | 0.438 | 0.453 | 0.446 | 0.437 | 0.424 |
| 2.62 | 0.447 | 0.475 | 0.466 | 0.426 | 0.393 | 0.373 |
| 2.88 | 0.521 | 0.412 | 0.370 | 0.338 | 0.296 | 0.280 |
| 3.12 | 0.363 | 0.284 | 0.247 | 0.243 | 0.213 | 0.202 |
| 3.38 | 0.208 | 0.185 | 0.169 | 0.174 | 0.164 | 0.156 |
| 3.62 | 0.173 | 0.136 | 0.131 | 0.136 | 0.136 | 0.132 |
| 3.88 | 0.135 | 0.110 | 0.117 | 0.122 | 0.121 | 0.119 |
| 4.12 | 0.099 | 0.099 | 0.111 | 0.113 | 0.107 | 0.101 |
| 4.38 | 0.108 | 0.095 | 0.104 | 0.089 | 0.082 | 0.070 |
| 4.62 | 0.117 | 0.071 | 0.071 | 0.053 | 0.049 | 0.041 |
| 4.88 | 0.035 | 0.033 | 0.030 | 0.026 | 0.027 | 0.025 |
| 5.12 | 0.001 | 0.011 | 0.013 | 0.014 | 0.017 | 0.017 |
| 5.38 | 0.000 | 0.006 | 0.008 | 0.010 | 0.012 | 0.013 |

The spectrum of Pb in 1/THz, smoothed by a Gaussian of σ = 0.15 THz, up to 5.4 THz and without the empty rows:

| THz | Harmonic | 300 K | 450 K | 600 K | 775 K | 925 K |
| --- | --- | --- | --- | --- | --- | --- |
| 0.12 | 0.022 | 0.049 | 0.064 | 0.049 | 0.052 | 0.048 |
| 0.38 | 0.128 | 0.199 | 0.205 | 0.203 | 0.190 | 0.197 |
| 0.62 | 0.476 | 0.443 | 0.446 | 0.491 | 0.478 | 0.495 |
| 0.88 | 0.588 | 0.634 | 0.648 | 0.709 | 0.736 | 0.714 |
| 1.12 | 0.726 | 0.679 | 0.670 | 0.694 | 0.689 | 0.663 |
| 1.38 | 0.574 | 0.519 | 0.516 | 0.510 | 0.467 | 0.472 |
| 1.62 | 0.338 | 0.326 | 0.337 | 0.327 | 0.312 | 0.303 |
| 1.88 | 0.239 | 0.245 | 0.234 | 0.225 | 0.233 | 0.223 |
| 2.12 | 0.177 | 0.201 | 0.183 | 0.174 | 0.192 | 0.194 |
| 2.38 | 0.132 | 0.170 | 0.166 | 0.148 | 0.162 | 0.169 |
| 2.62 | 0.109 | 0.148 | 0.153 | 0.123 | 0.129 | 0.135 |
| 2.88 | 0.165 | 0.122 | 0.118 | 0.095 | 0.094 | 0.098 |
| 3.12 | 0.143 | 0.091 | 0.076 | 0.069 | 0.065 | 0.071 |
| 3.38 | 0.088 | 0.056 | 0.047 | 0.047 | 0.047 | 0.050 |
| 3.62 | 0.043 | 0.031 | 0.031 | 0.033 | 0.037 | 0.037 |
| 3.88 | 0.018 | 0.020 | 0.025 | 0.025 | 0.029 | 0.030 |
| 4.12 | 0.009 | 0.016 | 0.020 | 0.019 | 0.021 | 0.022 |
| 4.38 | 0.009 | 0.011 | 0.012 | 0.013 | 0.014 | 0.015 |
| 4.62 | 0.003 | 0.007 | 0.007 | 0.008 | 0.009 | 0.010 |
| 4.88 | 0.001 | 0.004 | 0.005 | 0.006 | 0.007 | 0.008 |
| 5.12 | 0.000 | 0.003 | 0.004 | 0.004 | 0.005 | 0.007 |
| 5.38 | 0.000 | 0.002 | 0.003 | 0.003 | 0.004 | 0.005 |

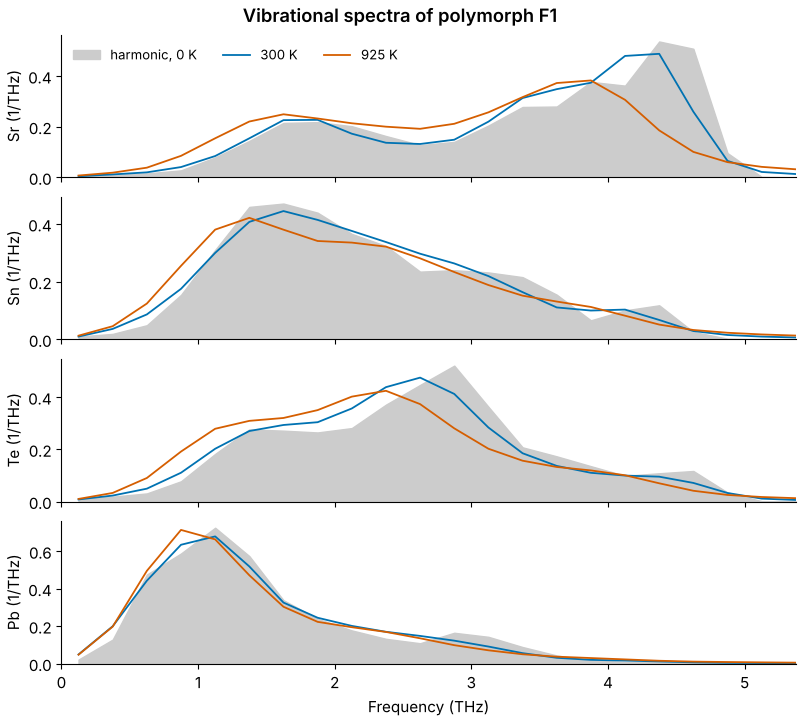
Each element's vibrational spectrum in polymorph F1, from its velocities at 300 and 925 K, over the harmonic spectrum of the same box at 0 K (grey). Each curve has an area of 1.

Each element's mean frequency is the first moment of its spectrum before smoothing, from 0.2 THz to a quarter above the highest harmonic mode. Broad tails count in it, so it can rise while the peaks fall. The table has it in THz, with the error from the scatter between parts of the run, and its change from the harmonic one.

| Element | Harmonic | 300 K | 450 K | 600 K | 775 K | 925 K |
| --- | --- | --- | --- | --- | --- | --- |
| Sr | 3.34 | 3.28 ± 0.03 (−1.8%) | 3.15 ± 0.03 (−5.8%) | 3.13 ± 0.03 (−6.2%) | 3.05 ± 0.02 (−8.7%) | 2.96 ± 0.03 (−11.3%) |
| Sn | 2.23 | 2.22 ± 0.02 (−0.6%) | 2.19 ± 0.01 (−1.7%) | 2.20 ± 0.02 (−1.6%) | 2.17 ± 0.02 (−2.7%) | 2.17 ± 0.02 (−3.0%) |
| Te | 2.59 | 2.48 ± 0.01 (−4.0%) | 2.46 ± 0.01 (−4.9%) | 2.43 ± 0.01 (−6.3%) | 2.37 ± 0.01 (−8.4%) | 2.32 ± 0.01 (−10.4%) |
| Pb | 1.50 | 1.47 ± 0.01 (−2.0%) | 1.45 ± 0.02 (−2.9%) | 1.41 ± 0.01 (−5.5%) | 1.43 ± 0.02 (−4.3%) | 1.45 ± 0.04 (−3.1%) |
